# Phonon polaritons: MgHg2B12O21, polymorph F1

The nominal charges in MgHg2B12O21 are Mg +2, Hg +2, B +3 and O -2.

The state of this polymorph that was run is F1-1.

The modes are from r²SCAN+rVV10, and the response to a field from r²SCAN, in our DFT code.

Light and a polar vibration of the same frequency mix into a phonon polariton. Its wave vector is k = 2πν√ε(ν), where ε(ν) is ε∞ plus each mode's S/(ν₀² − ν²). The strengths S follow from the Born charges and the modes, and are printed in the log of the infrared spectrum.

With ε∞ of 2.860, 2.998 and 2.728 along x, y and z, and without damping, these give the following. A dash marks a negative permittivity, at which no wave travels. Only the diagonal is used, which is approximate in a crystal of this low symmetry.

| cm⁻¹ | ε xx | ε yy | ε zz | k/2π along x, y, z's fields (cm⁻¹) |
| --- | --- | --- | --- | --- |
| 25.4 | 6.38 | 5.99 | 6.68 | 64 62 66 |
| 50.4 | 8.51 | 7.42 | 11.60 | 147 137 172 |
| 75.4 | 12.99 | 6.79 | 10.60 | 272 196 246 |
| 100.4 | -15.43 | -14.64 | 0.62 | – – 79 |
| 125.4 | 5.14 | 15.98 | 10.05 | 284 501 397 |
| 150.4 | 5.84 | 16.56 | 5.18 | 363 612 342 |
| 175.4 | 4.89 | 4.83 | 4.04 | 388 386 353 |
| 200.4 | 1.24 | 4.91 | 3.86 | 223 444 394 |
| 225.4 | 3.10 | 5.56 | 4.27 | 397 532 466 |
| 250.4 | 4.41 | 5.67 | 1.88 | 526 596 343 |
| 275.4 | 3.65 | 15.00 | 5.01 | 526 1067 616 |
| 300.4 | 5.17 | 13.86 | 9.79 | 683 1118 940 |
| 325.4 | 5.01 | 2.21 | 4.15 | 729 483 663 |
| 350.4 | 4.15 | 3.64 | 4.45 | 714 669 739 |
| 375.4 | 12.02 | 7.00 | 6.73 | 1302 993 974 |
| 400.4 | 3.32 | 3.08 | 4.24 | 730 703 824 |
| 425.4 | -8.23 | -2.20 | -4.75 | – – – |
| 450.4 | 4.39 | 4.68 | 5.68 | 943 974 1073 |
| 475.4 | 3.95 | 4.48 | 3.30 | 944 1006 863 |
| 500.4 | 4.31 | 4.47 | 6.35 | 1039 1058 1261 |
| 525.4 | 4.85 | -2.27 | 3.62 | 1158 – 1000 |
| 550.4 | -8.25 | -28.42 | -3.84 | – – – |
| 575.4 | 2.12 | 0.52 | 4.53 | 838 414 1224 |
| 600.4 | -11.97 | 2.65 | 4.34 | – 978 1251 |
| 625.4 | 3.38 | 0.57 | 2.37 | 1150 470 963 |
| 650.4 | 5.40 | 7.37 | 3.57 | 1511 1766 1229 |
| 675.4 | 20.58 | 8.15 | 22.76 | 3064 1928 3222 |
| 700.4 | 5.71 | 3.87 | 6.27 | 1674 1377 1753 |
| 725.4 | 49.26 | 3.04 | 2.17 | 5091 1265 1069 |
| 750.4 | 3.80 | 3.75 | 1.98 | 1463 1453 1056 |
| 775.4 | -5.14 | 3.89 | 3.61 | – 1529 1473 |
| 800.4 | 5.02 | 5.00 | 11.66 | 1793 1789 2733 |
| 825.4 | 6.61 | 8.55 | 6.47 | 2122 2414 2100 |
| 850.4 | 6.50 | 9.65 | 2.35 | 2168 2642 1304 |
| 875.4 | 79.05 | 69.81 | 78.08 | 7783 7314 7735 |
| 900.4 | -28.19 | 3.28 | -3.28 | – 1630 – |
| 925.4 | 2.28 | 6.09 | -4.06 | 1397 2284 – |
| 950.4 | 3.04 | 4.30 | 2.49 | 1656 1971 1499 |
| 975.4 | 2.57 | 5.21 | 1.90 | 1563 2227 1344 |
| 1000.4 | 8.92 | 13.85 | 11.46 | 2987 3722 3386 |
| 1025.4 | 3.66 | 5.37 | 1.45 | 1963 2376 1233 |
| 1050.4 | 3.09 | 2.34 | 2.55 | 1847 1608 1676 |
| 1075.4 | 3.83 | 7.61 | 0.13 | 2104 2966 388 |
| 1100.4 | -0.32 | -0.68 | 0.52 | – – 795 |
| 1125.4 | 9.59 | 6.65 | 3.24 | 3485 2901 2025 |
| 1150.4 | 0.22 | 7.01 | 4.02 | 539 3046 2306 |
| 1175.4 | -16.96 | -3.93 | -2.03 | – – – |
| 1200.4 | 2.12 | 3.50 | 3.65 | 1749 2247 2293 |
| 1225.4 | 4.08 | 8.45 | 5.75 | 2474 3563 2939 |
| 1250.4 | 7.37 | -7.03 | 0.61 | 3394 – 973 |
| 1275.4 | -46.49 | 1.80 | -9.16 | – 1712 – |
| 1300.4 | -0.50 | 2.92 | 3.79 | – 2222 2531 |
| 1325.4 | -0.68 | 6.27 | -5.76 | – 3318 – |
| 1350.4 | -41.73 | -22.77 | -0.35 | – – – |
| 1375.4 | -0.88 | -2.47 | 4.16 | – – 2807 |
| 1400.4 | -1.82 | 1.41 | 6.27 | – 1663 3506 |
| 1425.4 | 0.64 | 5.08 | -0.09 | 1141 3213 – |
| 1450.4 | 0.35 | 2.81 | 0.05 | 863 2433 334 |
| 1475.4 | 0.99 | 5.62 | 1.55 | 1469 3498 1835 |
| 1500.4 | 0.52 | 26.99 | 4.27 | 1077 7795 3101 |
| 1525.4 | 0.84 | -5.06 | 0.39 | 1401 – 958 |
| 1550.4 | 1.14 | -1.27 | 1.08 | 1657 – 1613 |
| 1575.4 | 1.33 | -0.10 | 1.36 | 1817 – 1839 |
| 1600.4 | 1.47 | 0.50 | 1.54 | 1942 1133 1983 |
| 1625.4 | 1.59 | 0.88 | 1.66 | 2047 1524 2095 |
| 1650.4 | 1.68 | 1.14 | 1.76 | 2141 1765 2188 |
| 1675.4 | 1.76 | 1.34 | 1.84 | 2225 1942 2271 |
| 1700.4 | 1.83 | 1.50 | 1.90 | 2303 2083 2346 |
| 1725.4 | 1.90 | 1.63 | 1.96 | 2376 2201 2415 |
| 1750.4 | 1.95 | 1.73 | 2.01 | 2446 2305 2480 |
| 1775.4 | 2.00 | 1.82 | 2.05 | 2512 2398 2542 |
| 1800.4 | 2.05 | 1.90 | 2.09 | 2576 2484 2602 |
| 1825.4 | 2.09 | 1.97 | 2.12 | 2637 2563 2659 |
| 1850.4 | 2.12 | 2.03 | 2.15 | 2697 2638 2715 |
| 1875.4 | 2.16 | 2.09 | 2.18 | 2755 2708 2770 |
| 1900.4 | 2.19 | 2.13 | 2.21 | 2812 2776 2823 |
| 1925.4 | 2.22 | 2.18 | 2.23 | 2867 2841 2875 |
| 1950.4 | 2.24 | 2.22 | 2.25 | 2922 2904 2926 |
| 1975.4 | 2.27 | 2.25 | 2.27 | 2976 2966 2977 |

Where some of the whole tensor's principal values are negative and others positive the crystal is hyperbolic, and guides light on cones. These are the ranges over which the number of negative values stays the same, leaving out those narrower than 3 cm⁻¹:

| From (cm⁻¹) | To (cm⁻¹) | Signs |
| --- | --- | --- |
| 57 | 60 | one principal value negative |
| 78 | 83 | one principal value negative |
| 102 | 106 | one principal value negative |
| 152 | 156 | one principal value negative |
| 280 | 285 | one principal value negative |
| 286 | 290 | one principal value negative |
| 302 | 308 | one principal value negative |
| 377 | 381 | one principal value negative |
| 393 | 398 | one principal value negative |
| 506 | 509 | one principal value negative |
| 623 | 626 | one principal value negative |
| 676 | 680 | one principal value negative |
| 680 | 688 | one principal value negative |
| 709 | 720 | one principal value negative |
| 740 | 744 | one principal value negative |
| 807 | 818 | one principal value negative |
| 827 | 836 | one principal value negative |
| 857 | 864 | one principal value negative |
| 898 | 909 | one principal value negative |
| 914 | 919 | one principal value negative |
| 921 | 931 | one principal value negative |
| 931 | 937 | two negative |
| 937 | 946 | one principal value negative |
| 959 | 968 | one principal value negative |
| 1002 | 1010 | one principal value negative |
| 1013 | 1020 | one principal value negative |
| 1043 | 1052 | one principal value negative |
| 1073 | 1078 | one principal value negative |
| 1087 | 1098 | one principal value negative |
| 1099 | 1109 | one principal value negative |
| 1134 | 1155 | one principal value negative |
| 1163 | 1174 | one principal value negative |
| 1174 | 1183 | two negative |
| 1184 | 1190 | one principal value negative |
| 1241 | 1269 | one principal value negative |
| 1274 | 1278 | one principal value negative |
| 1281 | 1308 | one principal value negative |
| 1311 | 1315 | one principal value negative |
| 1323 | 1332 | one principal value negative |
| 1340 | 1348 | one principal value negative |
| 1349 | 1357 | two negative |
| 1357 | 1371 | one principal value negative |
| 1372 | 1377 | two negative |
| 1378 | 1382 | one principal value negative |
| 1382 | 1387 | two negative |
| 1388 | 1393 | one principal value negative |
| 1396 | 1402 | one principal value negative |
| 1407 | 1426 | two negative |
| 1431 | 1443 | one principal value negative |
| 1445 | 1458 | one principal value negative |
| 1465 | 1477 | one principal value negative |
| 1490 | 1497 | one principal value negative |
| 1505 | 1584 | one principal value negative |

A flat face binds a surface polariton near where ε rises through −1, and a small sphere resonates where it rises through −2. Taking each axis as if it were isotropic, and leaving out crossings that lie within 1 cm⁻¹ of a mode with strength along that axis:

| Axis | ε = −1 (cm⁻¹) | ε = −2 (cm⁻¹) |
| --- | --- | --- |
| x | 58, 79, 85, 103, 198, 269, 313, 332, 379, 395, 422, 596, 602, 666, 679, 728, 907, 917, 923, 937, 963, 1016, 1045, 1094, 1100, 1147, 1164, 1182, 1298, 1325, 1368, 1375, 1386, 1401, 1415, 1432, 1493 | 58, 79, 85, 103, 198, 268, 312, 332, 379, 394, 596, 601, 665, 679, 727, 907, 917, 923, 936, 962, 1015, 1045, 1094, 1100, 1145, 1180, 1295, 1325, 1366, 1374, 1385, 1400, 1409, 1430, 1492 |
| y | 154, 284, 289, 305, 322, 395, 526, 625, 655, 682, 690, 709, 833, 863, 933, 1003, 1015, 1047, 1095, 1100, 1138, 1172, 1178, 1262, 1280, 1343, 1361, 1377, 1385, 1430, 1555 | 154, 284, 288, 304, 395, 525, 624, 654, 681, 690, 725, 862, 932, 1015, 1046, 1094, 1100, 1137, 1172, 1177, 1259, 1279, 1343, 1359, 1376, 1384, 1430, 1542 |
| z | 58, 71, 80, 84, 91, 103, 248, 303, 395, 422, 460, 467, 508, 624, 648, 687, 691, 716, 742, 816, 901, 928, 934, 962, 1004, 1016, 1075, 1100, 1165, 1176, 1248, 1281, 1313, 1328, 1346, 1384, 1399, 1405, 1419, 1448, 1491, 1514 | 58, 71, 80, 84, 103, 248, 303, 394, 422, 460, 508, 624, 648, 687, 690, 714, 742, 815, 830, 901, 927, 933, 962, 1003, 1015, 1075, 1165, 1175, 1247, 1280, 1313, 1327, 1345, 1384, 1398, 1405, 1415, 1447, 1511 |

With a break of under 0.5 cm⁻¹ taken as none, the widest band in which ε is under −1 is 1273.3–1298.3 cm⁻¹ along x, 1505.3–1554.6 cm⁻¹ along y and 1406.6–1419.2 cm⁻¹ along z. Such a band can end within 1 cm⁻¹ of a mode, and so at a crossing that the table leaves out.

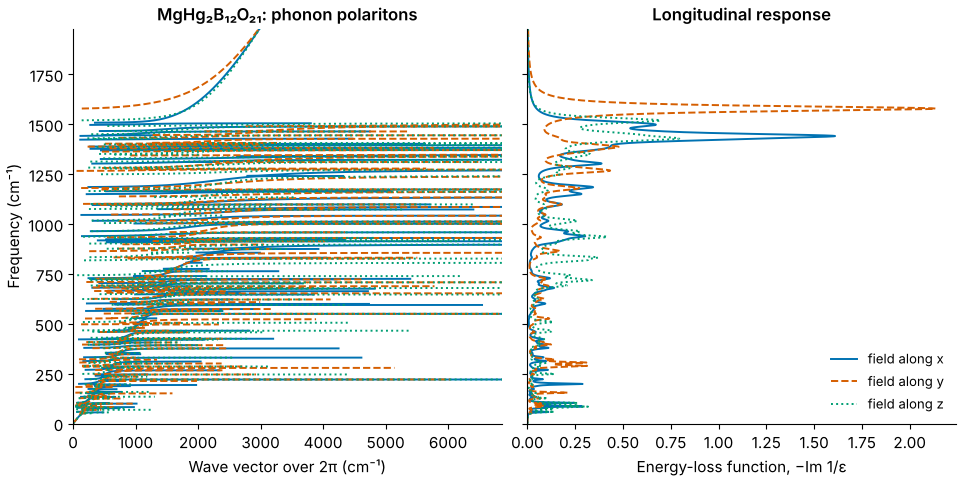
Left: the dispersion of light in polymorph F1 of MgHg2B12O21, without damping, for a field along each Cartesian axis. No wave travels where a curve is missing. Right: the energy-loss function with the assumed widths, which peaks at the longitudinal frequencies.

The widest ranges over which it is hyperbolic without a break, on a grid with steps of 0.33 cm⁻¹, are 1505–1584, 1340–1393 and 1396–1443 cm⁻¹.
